# Fermi surface and conduction: Na4Li4In5Cu5P6, polymorph F1

The bands are VASP's, in r²SCAN, with a Hubbard U where the polymorph has one.

The nominal charges in Na4Li4In5Cu5P6 are Na +1, Li +1, In +1, Cu +1 and P -3.

## Fermi surface and conduction of Na4Li4In5Cu5P6 (F1)

The values are those of state F1-1, which stands for the polymorph.

The cell, in Å, is the one relaxed in r²SCAN+rVV10, with 48 atoms. Tensors are in its Cartesian frame.

```
    0.0000    -4.0138     0.0000
  -14.2940     0.0000     0.0023
    0.2513     0.0000   -15.0260
```

The density was found in r²SCAN without spin polarisation or U, in VASP, with plane waves to 500 eV on an 8×3×2 mesh. The levels were then calculated on a 16×6×6 mesh, at 180 distinct points, and BoltzTraP2's Fourier series carried them to a 125×33×33 one. All that took 8971 s on 16 CPUs (AMD EPYC). These are the levels of the 8 bands that come nearest to the Fermi level, in eV from VASP's value of it, at the 120 points where one is nearest.

| k | Band 186 | Band 187 | Band 188 | Band 189 | Band 190 | Band 191 | Band 192 | Band 193 |
| --- | --- | --- | --- | --- | --- | --- | --- | --- |
| (0.25, 0.167, 0.167) | −1.119 | −0.951 | −0.796 | −0.591 | −0.453 | −0.013 | 0.352 | 0.861 |
| (0.25, 0.167, 0) | −1.140 | −0.917 | −0.805 | −0.554 | −0.478 | −0.016 | 0.359 | 0.866 |
| (0.188, 0.5, 0) | −0.914 | −0.665 | −0.450 | −0.256 | −0.017 | 0.411 | 0.922 | 1.081 |
| (0.188, 0.333, 0) | −0.949 | −0.695 | −0.436 | −0.252 | −0.020 | 0.362 | 0.888 | 1.022 |
| (0.188, 0, 0) | −0.969 | −0.790 | −0.397 | −0.260 | −0.022 | 0.264 | 0.843 | 0.951 |
| (0.188, 0.167, 0) | −0.973 | −0.756 | −0.410 | −0.254 | −0.022 | 0.290 | 0.851 | 0.974 |
| (0.188, 0.333, 0.167) | −0.929 | −0.743 | −0.429 | −0.254 | −0.024 | 0.364 | 0.906 | 1.011 |
| (0.188, 0.5, 0.167) | −0.908 | −0.682 | −0.450 | −0.257 | −0.029 | 0.393 | 0.894 | 1.084 |
| (0.25, 0.167, 0.333) | −1.096 | −0.938 | −0.796 | −0.638 | −0.447 | −0.030 | 0.359 | 0.836 |
| (0.188, 0.167, 0.167) | −0.970 | −0.788 | −0.402 | −0.259 | −0.033 | 0.293 | 0.889 | 0.944 |
| (0.25, −0.167, 0.167) | −1.138 | −0.887 | −0.807 | −0.561 | −0.484 | −0.036 | 0.371 | 0.862 |
| (0.25, −0.333, 0.333) | −1.098 | −0.866 | −0.772 | −0.604 | −0.504 | 0.040 | 0.426 | 0.850 |
| (0.188, 0, 0.167) | −0.962 | −0.780 | −0.392 | −0.269 | −0.043 | 0.249 | 0.842 | 0.954 |
| (0.188, −0.333, 0.167) | −0.939 | −0.668 | −0.445 | −0.257 | −0.043 | 0.331 | 0.841 | 1.045 |
| (0.25, 0.333, 0.5) | −1.087 | −0.883 | −0.766 | −0.644 | −0.499 | 0.044 | 0.422 | 0.822 |
| (0.188, −0.167, 0.167) | −0.957 | −0.718 | −0.414 | −0.264 | −0.049 | 0.261 | 0.817 | 1.004 |
| (0.25, 0.167, 0.5) | −1.098 | −0.875 | −0.793 | −0.666 | −0.462 | −0.051 | 0.373 | 0.828 |
| (0.25, 0, 0) | −1.155 | −0.939 | −0.802 | −0.560 | −0.477 | −0.052 | 0.339 | 0.860 |
| (0.188, 0.333, 0.333) | −0.915 | −0.760 | −0.450 | −0.254 | −0.053 | 0.329 | 0.870 | 1.016 |
| (0.25, −0.333, 0.167) | −1.112 | −0.855 | −0.803 | −0.542 | −0.501 | 0.054 | 0.419 | 0.872 |
| (0.188, 0.5, 0.333) | −0.902 | −0.699 | −0.479 | −0.252 | −0.055 | 0.344 | 0.850 | 1.083 |
| (0.25, −0.167, 0.333) | −1.107 | −0.867 | −0.795 | −0.620 | −0.474 | −0.055 | 0.378 | 0.850 |
| (0.312, 0.5, 0.5) | −1.216 | −1.095 | −1.003 | −0.796 | −0.743 | −0.181 | −0.059 | 0.728 |
| (0.25, 0, 0.167) | −1.143 | −0.936 | −0.800 | −0.583 | −0.463 | −0.064 | 0.341 | 0.856 |
| (0.312, 0.5, 0.333) | −1.209 | −1.093 | −1.024 | −0.804 | −0.715 | −0.189 | −0.066 | 0.694 |
| (0.25, 0.333, 0.333) | −1.078 | −0.913 | −0.793 | −0.624 | −0.467 | 0.067 | 0.407 | 0.829 |
| (0, 0, 0.167) | −0.435 | −0.333 | 0.070 | 0.208 | 0.618 | 0.835 | 1.197 | 1.350 |
| (0, 0, 0.333) | −0.431 | −0.318 | 0.070 | 0.182 | 0.428 | 0.824 | 1.090 | 1.292 |
| (0.188, 0.167, 0.333) | −0.932 | −0.776 | −0.421 | −0.267 | −0.070 | 0.265 | 0.878 | 0.943 |
| (0, 0, 0.5) | −0.429 | −0.324 | 0.070 | 0.185 | 0.321 | 0.853 | 1.000 | 1.265 |
| (0.188, 0.5, 0.5) | −0.901 | −0.695 | −0.510 | −0.246 | −0.070 | 0.314 | 0.836 | 1.087 |
| (0, 0, 0) | −0.437 | −0.350 | 0.071 | 0.224 | 0.724 | 0.847 | 1.241 | 1.370 |
| (0.25, 0.333, 0) | −1.110 | −0.872 | −0.803 | −0.538 | −0.483 | 0.071 | 0.406 | 0.879 |
| (0, −0.167, 0.333) | −0.449 | −0.346 | 0.072 | 0.186 | 0.396 | 0.913 | 1.022 | 1.340 |
| (0, −0.167, 0.167) | −0.452 | −0.363 | 0.073 | 0.224 | 0.508 | 0.961 | 1.114 | 1.398 |
| (0, 0.167, 0.5) | −0.449 | −0.333 | 0.073 | 0.231 | 0.388 | 0.816 | 1.029 | 1.320 |
| (0, 0.167, 0) | −0.456 | −0.347 | 0.074 | 0.252 | 0.660 | 0.917 | 1.247 | 1.312 |
| (0.312, 0.5, 0.167) | −1.232 | −1.110 | −1.028 | −0.787 | −0.692 | −0.212 | −0.074 | 0.663 |
| (0, 0.167, 0.333) | −0.452 | −0.312 | 0.074 | 0.269 | 0.527 | 0.775 | 1.076 | 1.360 |
| (0, 0.167, 0.167) | −0.456 | −0.315 | 0.075 | 0.262 | 0.712 | 0.795 | 1.151 | 1.357 |
| (0.312, 0.5, 0) | −1.280 | −1.107 | −1.019 | −0.776 | −0.688 | −0.226 | −0.076 | 0.655 |
| (0, −0.333, 0.333) | −0.494 | −0.354 | 0.078 | 0.264 | 0.480 | 0.932 | 1.073 | 1.257 |
| (0, 0.333, 0.5) | −0.495 | −0.350 | 0.078 | 0.306 | 0.506 | 0.870 | 1.108 | 1.252 |
| (0.25, 0.333, 0.167) | −1.089 | −0.911 | −0.794 | −0.582 | −0.458 | 0.079 | 0.398 | 0.863 |
| (0, −0.333, 0.167) | −0.497 | −0.367 | 0.080 | 0.307 | 0.499 | 0.997 | 1.139 | 1.229 |
| (0, 0.333, 0.333) | −0.499 | −0.316 | 0.080 | 0.393 | 0.534 | 0.878 | 1.110 | 1.259 |
| (0.188, −0.333, 0.333) | −0.925 | −0.669 | −0.462 | −0.257 | −0.080 | 0.292 | 0.809 | 1.048 |
| (0.312, 0.333, 0.5) | −1.206 | −1.111 | −1.001 | −0.808 | −0.723 | −0.249 | −0.081 | 0.732 |
| (0, 0.5, 0.5) | −0.525 | −0.361 | 0.081 | 0.324 | 0.635 | 0.908 | 1.065 | 1.162 |
| (0, 0.333, 0) | −0.500 | −0.368 | 0.082 | 0.350 | 0.584 | 1.008 | 1.154 | 1.244 |
| (0, 0.333, 0.167) | −0.501 | −0.322 | 0.082 | 0.381 | 0.614 | 0.931 | 1.118 | 1.280 |
| (0, 0.5, 0.333) | −0.526 | −0.337 | 0.082 | 0.360 | 0.609 | 0.885 | 1.089 | 1.202 |
| (0, 0.5, 0.167) | −0.528 | −0.343 | 0.084 | 0.423 | 0.560 | 0.913 | 1.138 | 1.255 |
| (0.312, −0.333, 0.333) | −1.215 | −1.093 | −1.010 | −0.805 | −0.704 | −0.265 | −0.084 | 0.745 |
| (0, 0.5, 0) | −0.529 | −0.387 | 0.085 | 0.450 | 0.538 | 0.966 | 1.171 | 1.184 |
| (0.188, 0, 0.333) | −0.936 | −0.736 | −0.403 | −0.291 | −0.086 | 0.220 | 0.837 | 0.941 |
| (0.188, 0.333, 0.5) | −0.922 | −0.708 | −0.478 | −0.250 | −0.086 | 0.288 | 0.823 | 1.031 |
| (0.25, 0, 0.333) | −1.110 | −0.905 | −0.803 | −0.637 | −0.443 | −0.088 | 0.348 | 0.838 |
| (0.312, 0.333, 0.333) | −1.193 | −1.123 | −1.030 | −0.818 | −0.694 | −0.242 | −0.088 | 0.675 |
| (0.312, −0.333, 0.167) | −1.233 | −1.090 | −1.033 | −0.793 | −0.680 | −0.278 | −0.092 | 0.698 |
| (0.312, 0.333, 0.167) | −1.244 | −1.106 | −1.037 | −0.797 | −0.680 | −0.260 | −0.093 | 0.656 |
| (0.312, 0.333, 0) | −1.271 | −1.099 | −1.028 | −0.782 | −0.679 | −0.278 | −0.094 | 0.667 |
| (0.188, −0.167, 0.333) | −0.934 | −0.686 | −0.422 | −0.280 | −0.095 | 0.232 | 0.795 | 1.005 |
| (0.062, 0.5, 0.5) | −0.647 | −0.386 | −0.096 | 0.353 | 0.658 | 0.932 | 1.046 | 1.202 |
| (0.25, 0.5, 0.5) | −1.075 | −0.887 | −0.753 | −0.640 | −0.508 | 0.096 | 0.448 | 0.821 |
| (0.062, 0.5, 0.333) | −0.652 | −0.357 | −0.100 | 0.395 | 0.627 | 0.905 | 1.114 | 1.239 |
| (0.25, 0, 0.5) | −1.103 | −0.870 | −0.809 | −0.678 | −0.436 | −0.100 | 0.352 | 0.825 |
| (0.062, 0.333, 0.5) | −0.646 | −0.372 | −0.100 | 0.332 | 0.541 | 0.883 | 1.147 | 1.260 |
| (0.062, −0.333, 0.333) | −0.612 | −0.368 | −0.102 | 0.304 | 0.512 | 0.966 | 1.102 | 1.292 |
| (0.188, 0.167, 0.5) | −0.931 | −0.706 | −0.441 | −0.277 | −0.104 | 0.234 | 0.816 | 0.976 |
| (0.062, 0.333, 0.333) | −0.650 | −0.338 | −0.105 | 0.412 | 0.579 | 0.867 | 1.184 | 1.290 |
| (0.188, 0, 0.5) | −0.931 | −0.697 | −0.425 | −0.304 | −0.106 | 0.205 | 0.831 | 0.926 |
| (0.062, 0.5, 0.167) | −0.638 | −0.347 | −0.107 | 0.468 | 0.582 | 0.931 | 1.193 | 1.321 |
| (0.25, 0.5, 0.333) | −1.079 | −0.877 | −0.780 | −0.611 | −0.490 | 0.107 | 0.443 | 0.835 |
| (0.062, 0.333, 0.167) | −0.636 | −0.335 | −0.109 | 0.414 | 0.654 | 0.918 | 1.212 | 1.317 |
| (0.062, −0.333, 0.167) | −0.605 | −0.361 | −0.109 | 0.351 | 0.540 | 1.017 | 1.183 | 1.278 |
| (0.062, 0.333, 0) | −0.616 | −0.362 | −0.110 | 0.388 | 0.629 | 1.007 | 1.232 | 1.291 |
| (0.062, 0.5, 0) | −0.609 | −0.371 | −0.110 | 0.493 | 0.572 | 0.977 | 1.221 | 1.273 |
| (0.062, −0.167, 0.333) | −0.596 | −0.354 | −0.112 | 0.219 | 0.456 | 0.941 | 1.080 | 1.337 |
| (0.062, 0.167, 0.5) | −0.619 | −0.349 | −0.112 | 0.247 | 0.455 | 0.844 | 1.088 | 1.326 |
| (0.062, 0.167, 0.167) | −0.643 | −0.324 | −0.114 | 0.293 | 0.759 | 0.815 | 1.217 | 1.336 |
| (0.062, 0.167, 0) | −0.647 | −0.344 | −0.115 | 0.285 | 0.702 | 0.965 | 1.262 | 1.326 |
| (0.062, 0.167, 0.333) | −0.632 | −0.327 | −0.115 | 0.289 | 0.586 | 0.794 | 1.138 | 1.338 |
| (0.062, −0.167, 0.167) | −0.623 | −0.355 | −0.116 | 0.256 | 0.565 | 1.006 | 1.142 | 1.375 |
| (0.062, 0, 0) | −0.657 | −0.339 | −0.120 | 0.253 | 0.748 | 0.927 | 1.249 | 1.359 |
| (0.062, 0, 0.167) | −0.651 | −0.329 | −0.120 | 0.237 | 0.669 | 0.880 | 1.216 | 1.359 |
| (0.062, 0, 0.5) | −0.601 | −0.336 | −0.120 | 0.195 | 0.419 | 0.868 | 1.051 | 1.314 |
| (0.25, 0.5, 0.167) | −1.088 | −0.869 | −0.789 | −0.561 | −0.479 | 0.121 | 0.436 | 0.867 |
| (0.062, 0, 0.333) | −0.629 | −0.327 | −0.121 | 0.206 | 0.503 | 0.852 | 1.127 | 1.328 |
| (0.312, −0.167, 0.333) | −1.215 | −1.128 | −0.998 | −0.827 | −0.658 | −0.386 | −0.122 | 0.774 |
| (0.125, 0, 0.5) | −0.674 | −0.551 | −0.323 | 0.122 | 0.398 | 0.568 | 0.964 | 1.061 |
| (0.312, 0.167, 0.5) | −1.201 | −1.149 | −0.990 | −0.838 | −0.669 | −0.377 | −0.124 | 0.741 |
| (0.25, 0.5, 0) | −1.099 | −0.859 | −0.789 | −0.529 | −0.489 | 0.125 | 0.433 | 0.885 |
| (0.312, −0.167, 0.167) | −1.237 | −1.099 | −1.027 | −0.811 | −0.657 | −0.378 | −0.127 | 0.739 |
| (0.312, 0.167, 0) | −1.258 | −1.092 | −1.037 | −0.799 | −0.671 | −0.367 | −0.131 | 0.703 |
| (0.312, 0.167, 0.333) | −1.212 | −1.140 | −1.020 | −0.829 | −0.662 | −0.363 | −0.131 | 0.700 |
| (0.312, 0.167, 0.167) | −1.253 | −1.106 | −1.039 | −0.806 | −0.665 | −0.363 | −0.133 | 0.690 |
| (0.312, 0, 0.5) | −1.208 | −1.166 | −0.981 | −0.854 | −0.630 | −0.444 | −0.146 | 0.745 |
| (0.312, 0, 0.333) | −1.220 | −1.152 | −1.001 | −0.836 | −0.634 | −0.434 | −0.147 | 0.750 |
| (0.125, 0, 0.333) | −0.698 | −0.556 | −0.316 | 0.148 | 0.449 | 0.575 | 0.954 | 1.063 |
| (0.312, 0, 0.167) | −1.247 | −1.117 | −1.024 | −0.816 | −0.656 | −0.414 | −0.149 | 0.746 |
| (0.312, 0, 0) | −1.254 | −1.097 | −1.032 | −0.809 | −0.673 | −0.403 | −0.151 | 0.741 |
| (0.125, −0.167, 0.333) | −0.664 | −0.546 | −0.325 | 0.168 | 0.406 | 0.591 | 0.926 | 1.140 |
| (0.125, 0.167, 0.5) | −0.697 | −0.554 | −0.326 | 0.177 | 0.395 | 0.577 | 0.930 | 1.085 |
| (0.125, 0, 0.167) | −0.750 | −0.554 | −0.316 | 0.196 | 0.539 | 0.615 | 0.929 | 1.101 |
| (0.125, −0.167, 0.167) | −0.690 | −0.541 | −0.334 | 0.212 | 0.486 | 0.631 | 0.912 | 1.161 |
| (0.125, 0, 0) | −0.771 | −0.552 | −0.323 | 0.215 | 0.569 | 0.659 | 0.912 | 1.139 |
| (0.125, 0.167, 0.333) | −0.758 | −0.556 | −0.318 | 0.222 | 0.471 | 0.586 | 0.916 | 1.082 |
| (0.125, 0.167, 0) | −0.741 | −0.544 | −0.328 | 0.246 | 0.557 | 0.651 | 0.910 | 1.166 |
| (0.125, 0.167, 0.167) | −0.776 | −0.552 | −0.315 | 0.249 | 0.566 | 0.606 | 0.915 | 1.128 |
| (0.125, −0.333, 0.333) | −0.685 | −0.532 | −0.340 | 0.270 | 0.394 | 0.604 | 0.917 | 1.164 |
| (0.125, 0.333, 0.5) | −0.727 | −0.561 | −0.335 | 0.293 | 0.384 | 0.595 | 0.920 | 1.123 |
| (0.125, −0.333, 0.167) | −0.686 | −0.503 | −0.355 | 0.296 | 0.454 | 0.638 | 0.915 | 1.190 |
| (0.375, 0.5, 0.5) | −1.314 | −1.242 | −1.085 | −0.957 | −0.894 | −0.590 | −0.316 | 0.618 |
| (0.375, 0.5, 0.333) | −1.316 | −1.251 | −1.109 | −0.958 | −0.888 | −0.605 | −0.321 | 0.563 |
| (0.125, 0.333, 0) | −0.697 | −0.516 | −0.355 | 0.323 | 0.513 | 0.661 | 0.928 | 1.204 |
| (0.125, 0.333, 0.333) | −0.762 | −0.550 | −0.328 | 0.333 | 0.437 | 0.615 | 0.907 | 1.144 |
| (0.375, 0.5, 0.167) | −1.313 | −1.261 | −1.160 | −0.957 | −0.889 | −0.634 | −0.329 | 0.517 |
| (0.375, 0.5, 0) | −1.318 | −1.255 | −1.193 | −0.961 | −0.891 | −0.646 | −0.333 | 0.505 |
| (0.125, 0.333, 0.167) | −0.727 | −0.537 | −0.334 | 0.336 | 0.510 | 0.645 | 0.921 | 1.190 |

For the density VASP printed:

```
       N       E                     dE             d eps       ncg     rms          rms(c)
DAV:   1    -0.523479633338E+03   -0.52348E+03   -0.85816E+00 17128   0.448E+01    0.940E+00
DAV:   2    -0.523991531261E+03   -0.51190E+00   -0.20014E+01 16592   0.538E+01    0.136E+01
DAV:   3    -0.522792437140E+03    0.11991E+01   -0.28305E+00 16800   0.239E+01    0.432E+00
DAV:   4    -0.522706972191E+03    0.85465E-01   -0.10092E+00 17808   0.124E+01    0.369E+00
DAV:   5    -0.522752461062E+03   -0.45489E-01   -0.60933E-01 17024   0.671E+00    0.295E+00
DAV:   6    -0.522765976505E+03   -0.13515E-01   -0.19598E-01 17528   0.376E+00    0.209E+00
DAV:   7    -0.522775502453E+03   -0.95259E-02   -0.85727E-02 17224   0.311E+00    0.109E+00
DAV:   8    -0.522771731077E+03    0.37714E-02   -0.40709E-02 15600   0.235E+00    0.283E-01
DAV:   9    -0.522772750962E+03   -0.10199E-02   -0.15219E-02 16304   0.815E-01    0.407E-01
DAV:  10    -0.522773214929E+03   -0.46397E-03   -0.57025E-03 14728   0.614E-01    0.318E-01
DAV:  11    -0.522773377957E+03   -0.16303E-03   -0.11440E-03 13304   0.160E-01    0.360E-01
DAV:  12    -0.522773485220E+03   -0.10726E-03   -0.65527E-04 11416   0.321E-01    0.358E-01
DAV:  13    -0.522773329256E+03    0.15596E-03   -0.43450E-04 10384   0.223E-01    0.337E-01
DAV:  14    -0.522773227847E+03    0.10141E-03   -0.11593E-04  7088   0.162E-01    0.320E-01
DAV:  15    -0.522773189899E+03    0.37948E-04   -0.57849E-05  6848   0.148E-01    0.315E-01
DAV:  16    -0.522773131266E+03    0.58632E-04   -0.40308E-05  6704   0.106E-01    0.303E-01
DAV:  17    -0.522773017550E+03    0.11372E-03   -0.45852E-05  6656   0.104E-01    0.279E-01
DAV:  18    -0.522772955925E+03    0.61626E-04   -0.45781E-05  6416   0.117E-01    0.257E-01
DAV:  19    -0.522772928520E+03    0.27404E-04   -0.38016E-05  6368   0.943E-02    0.240E-01
DAV:  20    -0.522772967090E+03   -0.38570E-04   -0.24184E-05  6368   0.800E-02    0.254E-01
DAV:  21    -0.522772880290E+03    0.86801E-04   -0.85082E-05  6696   0.993E-02    0.190E-01
DAV:  22    -0.522772884202E+03   -0.39125E-05   -0.37889E-05  6320   0.108E-01
   1 F= -.52277288E+03 E0= -.52276595E+03  d E =-.138765E-01
```

### The Fermi surface

Counting the electrons on the fine mesh at 300 K puts the Fermi level −92 meV from VASP's. The sheets are:

| Band | Share of the zone filled | States per eV and cell | Speed (10⁶ m/s) | Width (eV) |
| --- | --- | --- | --- | --- |
| 188 | 0.883 | 0.880 | 0.44 | 1.41 |
| 189 | 0.663 | 0.429 | 0.90 | 1.69 |
| 190 | 0.617 | 0.462 | 0.84 | 1.83 |
| 191 | 0.457 | 0.774 | 0.53 | 2.02 |
| 192 | 0.380 | 0.662 | 0.59 | 1.76 |

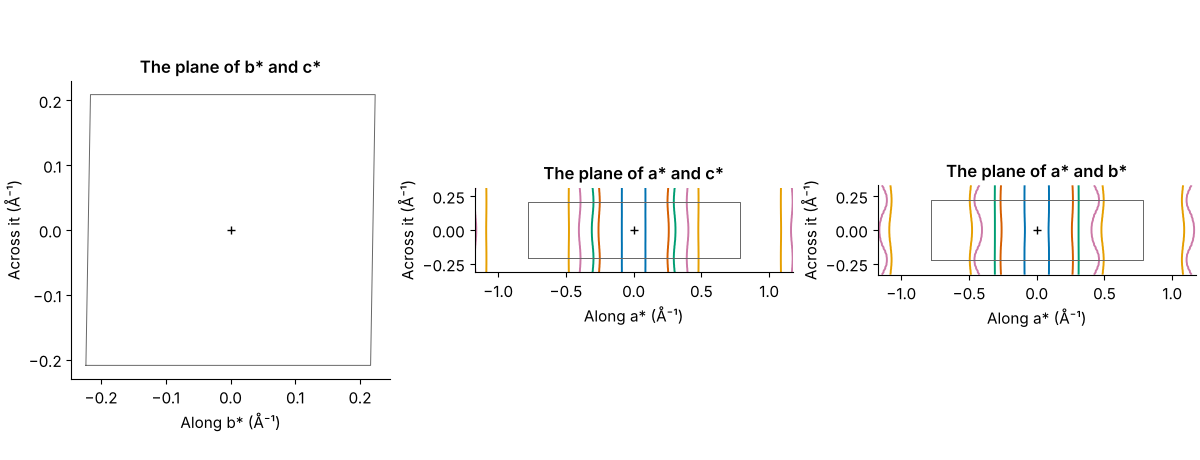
The Fermi surface of Na4Li4In5Cu5P6 (F1), cut by three planes through Γ, which the cross marks. The grey outline is one cell of the reciprocal lattice, whose a*, b* and c* lie along the Cartesian directions (0.00, −1.00, 0.00), (−1.00, 0.00, −0.02) and (0.00, 0.00, −1.00). No sheet crosses a plane that is empty. Colours tell the bands apart.

### Conduction

With one time τ between collisions, σ/τ = e² ∑ vv (−∂f/∂E) over a unit volume. At 300 K, in 10¹⁹ S/(m s), it is:

```
    0.458     0.000    -0.017
    0.000    23.669     0.000
   -0.017     0.000     0.051
```

Each principal value gives a plasma energy ħ√(σ/τε₀). With one free path λ instead, σ/λ is the same sum with each term over its speed. In 10¹⁴ S/m² it is:

```
    0.082     0.000    -0.003
    0.000     3.555     0.000
   -0.003     0.000     0.007
```

5 bands cross the Fermi level, with 0.067 states per eV and atom and a root mean square speed of 0.64×10⁶ m/s. The unscreened plasma energies along the principal axes are 0.16, 0.47 and 3.4 eV. The product of the resistivity and the free path is 82×10⁻¹⁶ Ω m², the inverse of the mean σ/λ, which is for grains side by side.

| T (K) | Fermi level (meV) | States per eV and atom | σ/τ (S/(m s)) | σ/τ on the coarser mesh | S (μV/K) | S on the coarser mesh |
| --- | --- | --- | --- | --- | --- | --- |
| 300 | −92 | 0.0669 | 8.06×10¹⁹ | 7.66×10¹⁹ | −3.6 | +4.2 |
| 600 | −90 | 0.0710 | 7.92×10¹⁹ | 7.53×10¹⁹ | −3.6 | +7.3 |
| 900 | −84 | 0.0770 | 7.72×10¹⁹ | 7.37×10¹⁹ | −3.8 | +9.5 |

### Limits

The crystal conducts over twenty times better along (0.00, 1.00, 0.00) than across it. A metal so nearly one-dimensional is prone to a distortion or a spin wave that a larger cell would allow. Across that axis band transport hardly applies. A mesh twice as coarse, on the same density, changes the mean σ/τ by 5%, and a Fourier series smooths the places where bands cross. Spin–orbit coupling is left out. The time between collisions wasn't calculated, since that needs the coupling to phonons, so no resistivity is predicted. One time for all carriers often gives a metal's Seebeck coefficient the wrong sign.
